# Raman spectrum: CsNa5O3, polymorph S1

The nominal charges in CsNa5O3 are Cs +1, Na +1 and O -2.

## The Raman tensors

A vibration scatters light if it changes the polarisability. The modes are from r²SCAN+rVV10. Third-order perturbation theory in r²SCAN, in our DFT code, gives how a shift of each atom changes the cell's polarisability. It bounds its own error by the change between its k-meshes and by a sum rule.

It returned these slopes of the polarisability in Å², for a shift of each atom along each axis, and 0.67 Å² as the bound on any one's error. They were then made to sum to zero over the atoms, and averaged over the symmetry.

| Atom | Shift | xx | yy | zz | yz | xz | xy |
| --- | --- | --- | --- | --- | --- | --- | --- |
| O1 | x | 0.0000 | 0.0000 | 0.0000 | 0.0000 | 0.0025 | 0.0000 |
| O1 | y | 0.0000 | 0.0000 | 0.0000 | 0.0025 | 0.0000 | 0.0000 |
| O1 | z | -0.1188 | -0.1188 | -0.3911 | 0.0000 | 0.0000 | 0.0000 |
| O2 | x | 0.0000 | 0.0000 | 0.0000 | 0.0000 | -0.0025 | 0.0000 |
| O2 | y | 0.0000 | 0.0000 | 0.0000 | -0.0025 | 0.0000 | 0.0000 |
| O2 | z | 0.1188 | 0.1188 | 0.3911 | 0.0000 | 0.0000 | 0.0000 |
| O3 | x | 0.0000 | 0.0000 | 0.0000 | 0.0000 | -3.2892 | 0.0000 |
| O3 | y | 0.0000 | 0.0000 | 0.0000 | -3.2892 | 0.0000 | 0.0000 |
| O3 | z | 2.8736 | 2.8736 | 2.4103 | 0.0000 | 0.0000 | 0.0000 |
| O4 | x | 0.0000 | 0.0000 | 0.0000 | 0.0000 | -0.0017 | 0.0000 |
| O4 | y | 0.0000 | 0.0000 | 0.0000 | -0.0017 | 0.0000 | 0.0000 |
| O4 | z | -0.4911 | -0.4911 | -1.2964 | 0.0000 | 0.0000 | 0.0000 |
| O5 | x | 0.0000 | 0.0000 | 0.0000 | 0.0000 | 0.0017 | 0.0000 |
| O5 | y | 0.0000 | 0.0000 | 0.0000 | 0.0017 | 0.0000 | 0.0000 |
| O5 | z | 0.4911 | 0.4911 | 1.2964 | 0.0000 | 0.0000 | 0.0000 |
| O6 | x | 0.0000 | 0.0000 | 0.0000 | 0.0000 | 3.2892 | 0.0000 |
| O6 | y | 0.0000 | 0.0000 | 0.0000 | 3.2892 | 0.0000 | 0.0000 |
| O6 | z | -2.8736 | -2.8736 | -2.4103 | 0.0000 | 0.0000 | 0.0000 |
| Na1 | x | 0.0000 | 0.0000 | 0.0000 | 0.0000 | -1.2638 | 0.0000 |
| Na1 | y | 0.0000 | 0.0000 | 0.0000 | 1.2766 | 0.0000 | 0.0000 |
| Na1 | z | -1.0211 | 1.3054 | 0.3697 | 0.0000 | 0.0000 | 0.0000 |
| Na2 | x | 0.0000 | 0.0000 | 0.0000 | 0.0000 | 1.2638 | 0.0000 |
| Na2 | y | 0.0000 | 0.0000 | 0.0000 | -1.2766 | 0.0000 | 0.0000 |
| Na2 | z | 1.0211 | -1.3054 | -0.3697 | 0.0000 | 0.0000 | 0.0000 |
| Na3 | x | 0.0000 | 0.0000 | 0.0000 | 0.0000 | 1.2792 | 0.0000 |
| Na3 | y | 0.0000 | 0.0000 | 0.0000 | -1.2792 | 0.0000 | 0.0000 |
| Na3 | z | 1.1713 | -1.1713 | 0.0000 | 0.0000 | 0.0000 | 0.0000 |
| Na4 | x | 0.0000 | 0.0000 | 0.0000 | 0.0000 | -1.2792 | 0.0000 |
| Na4 | y | 0.0000 | 0.0000 | 0.0000 | 1.2792 | 0.0000 | 0.0000 |
| Na4 | z | -1.1713 | 1.1713 | 0.0000 | 0.0000 | 0.0000 | 0.0000 |
| Na5 | x | 0.0000 | 0.0000 | 0.0000 | 0.0000 | 1.2766 | 0.0000 |
| Na5 | y | 0.0000 | 0.0000 | 0.0000 | -1.2638 | 0.0000 | 0.0000 |
| Na5 | z | 1.3054 | -1.0211 | 0.3697 | 0.0000 | 0.0000 | 0.0000 |
| Na6 | x | 0.0000 | 0.0000 | 0.0000 | 0.0000 | 1.3754 | 0.0000 |
| Na6 | y | 0.0000 | 0.0000 | 0.0000 | -1.4279 | 0.0000 | 0.0000 |
| Na6 | z | 0.6566 | -1.6149 | 0.4456 | 0.0000 | 0.0000 | 0.0000 |
| Na7 | x | 0.0000 | 0.0000 | 0.0000 | 0.0000 | -1.4279 | 0.0000 |
| Na7 | y | 0.0000 | 0.0000 | 0.0000 | 1.3754 | 0.0000 | 0.0000 |
| Na7 | z | -1.6149 | 0.6566 | 0.4456 | 0.0000 | 0.0000 | 0.0000 |
| Na8 | x | 0.0000 | 0.0000 | 0.0000 | 0.0000 | -1.2766 | 0.0000 |
| Na8 | y | 0.0000 | 0.0000 | 0.0000 | 1.2638 | 0.0000 | 0.0000 |
| Na8 | z | -1.3054 | 1.0211 | -0.3697 | 0.0000 | 0.0000 | 0.0000 |
| Na9 | x | 0.0000 | 0.0000 | 0.0000 | 0.0000 | 1.4279 | 0.0000 |
| Na9 | y | 0.0000 | 0.0000 | 0.0000 | -1.3754 | 0.0000 | 0.0000 |
| Na9 | z | 1.6149 | -0.6566 | -0.4456 | 0.0000 | 0.0000 | 0.0000 |
| Na10 | x | 0.0000 | 0.0000 | 0.0000 | 0.0000 | -1.3754 | 0.0000 |
| Na10 | y | 0.0000 | 0.0000 | 0.0000 | 1.4279 | 0.0000 | 0.0000 |
| Na10 | z | -0.6566 | 1.6149 | -0.4456 | 0.0000 | 0.0000 | 0.0000 |
| Cs1 | x | 0.0000 | 0.0000 | 0.0000 | 0.0000 | 2.8792 | 0.0000 |
| Cs1 | y | 0.0000 | 0.0000 | 0.0000 | 2.8792 | 0.0000 | 0.0000 |
| Cs1 | z | -2.8225 | -2.8225 | -4.0093 | 0.0000 | 0.0000 | 0.0000 |
| Cs2 | x | 0.0000 | 0.0000 | 0.0000 | 0.0000 | -2.8792 | 0.0000 |
| Cs2 | y | 0.0000 | 0.0000 | 0.0000 | -2.8792 | 0.0000 | 0.0000 |
| Cs2 | z | 2.8225 | 2.8225 | 4.0093 | 0.0000 | 0.0000 | 0.0000 |

Summing over the atoms with a mode's eigenvector, over the roots of the masses, gives its Raman tensor, in Å²/√amu. A degenerate mode has one for each partner.

| cm⁻¹ | Symmetry | xx | yy | zz | yz | xz | xy |
| --- | --- | --- | --- | --- | --- | --- | --- |
| 39.6 | Eg | 0.000 | 0.000 | 0.000 | -0.017 | 0.013 | 0.000 |
| 39.6 | Eg | 0.000 | 0.000 | 0.000 | -0.013 | -0.017 | 0.000 |
| 57.2 | Eg | 0.000 | 0.000 | 0.000 | 0.517 | -0.095 | 0.000 |
| 57.2 | Eg | 0.000 | 0.000 | 0.000 | -0.095 | -0.517 | 0.000 |
| 58.1 | A1g | 0.113 | 0.113 | 0.167 | 0.000 | 0.000 | 0.000 |
| 109.2 | Eg | 0.000 | 0.000 | 0.000 | 0.119 | 0.303 | 0.000 |
| 109.2 | Eg | 0.000 | 0.000 | 0.000 | 0.303 | -0.119 | 0.000 |
| 128.7 | B1g | 0.056 | -0.056 | 0.000 | 0.000 | 0.000 | 0.000 |
| 136.3 | A1g | -0.199 | -0.199 | -0.368 | 0.000 | 0.000 | 0.000 |
| 194.1 | B1g | -0.188 | 0.188 | 0.000 | 0.000 | 0.000 | 0.000 |
| 233.9 | Eg | 0.000 | 0.000 | 0.000 | -0.173 | 0.468 | 0.000 |
| 233.9 | Eg | 0.000 | 0.000 | 0.000 | 0.468 | 0.173 | 0.000 |
| 242.2 | B1g | -0.735 | 0.735 | 0.000 | 0.000 | 0.000 | 0.000 |
| 243.7 | A1g | 0.401 | 0.401 | 0.543 | 0.000 | 0.000 | 0.000 |
| 250.1 | Eg | 0.000 | 0.000 | 0.000 | 0.750 | 0.193 | 0.000 |
| 250.1 | Eg | 0.000 | 0.000 | 0.000 | -0.193 | 0.750 | 0.000 |
| 259.4 | Eg | 0.000 | 0.000 | 0.000 | -0.153 | -0.061 | 0.000 |
| 259.4 | Eg | 0.000 | 0.000 | 0.000 | -0.061 | 0.153 | 0.000 |
| 279.9 | Eg | 0.000 | 0.000 | 0.000 | 0.385 | 0.897 | 0.000 |
| 279.9 | Eg | 0.000 | 0.000 | 0.000 | 0.897 | -0.385 | 0.000 |
| 308.6 | Eg | 0.000 | 0.000 | 0.000 | -0.038 | 0.009 | 0.000 |
| 308.6 | Eg | 0.000 | 0.000 | 0.000 | -0.009 | -0.038 | 0.000 |
| 316.3 | Eg | 0.000 | 0.000 | 0.000 | 0.104 | -0.141 | 0.000 |
| 316.3 | Eg | 0.000 | 0.000 | 0.000 | -0.141 | -0.104 | 0.000 |
| 354.3 | A1g | -0.831 | -0.831 | -0.759 | 0.000 | 0.000 | 0.000 |
| 405.9 | A1g | 0.554 | 0.554 | 0.350 | 0.000 | 0.000 | 0.000 |
| 442.7 | A1g | -0.130 | -0.130 | 0.315 | 0.000 | 0.000 | 0.000 |

## The lines of a powder

A powder sees only a tensor's mean a and its anisotropy γ, summed in squares over any partners. The activity, here for each primitive cell, is 45a² + 7γ², and the depolarisation ratio is 3γ²/(45a² + 4γ²), which is 0.75 unless the mode keeps the whole symmetry. For the strongest line, at 57 cm⁻¹ (Eg), a² = 0.0000 and γ² = 1.6553 Å⁴/amu, so 45a² + 7γ² = 11.59. A line's area is the activity times (ν₀ − ν)⁴ (n + 1)/ν, where ν₀ is the laser's 18,797 cm⁻¹ and n is the mode's occupation, here 3.170 at 300 K. As the share of the light that is sent straight back, this line's is 212 × 10⁻⁹ per cm and steradian.

| cm⁻¹ | Symmetry | a² | γ² | Activity (Å⁴/amu) | Depolarisation | Area (strongest = 100) | Kinetic energy and motion |
| --- | --- | --- | --- | --- | --- | --- | --- |
| 39.6 | Eg | 0 | 0.0027 | 0.0187 | 0.75 | 0.3 | Cs 67%, Na 23% |
| 57.2 | Eg | 0 | 1.66 | 11.6 | 0.75 | 100.0 | Na 47%, Cs 33%, O 20% |
| 58.1 | A1g | 0.0172 | 0.0030 | 0.794 | 0.01 | 6.7 | Cs 70%, Na 19% |
| 109.2 | Eg | 0 | 0.634 | 4.44 | 0.75 | 11.7 | Na 84%, O 16% |
| 128.7 | B1g | 0 | 0.0094 | 0.0659 | 0.75 | 0.1 | Na 100% |
| 136.3 | A1g | 0.0653 | 0.0284 | 3.14 | 0.03 | 5.6 | Na 54%, Cs 26%, O 20% |
| 194.1 | B1g | 0 | 0.106 | 0.743 | 0.75 | 0.7 | Na 100% |
| 233.9 | Eg | 0 | 1.49 | 10.5 | 0.75 | 7.6 | O 57%, Na 43% |
| 242.2 | B1g | 0 | 1.62 | 11.4 | 0.75 | 7.8 | Na 100% |
| 243.7 | A1g | 0.201 | 0.0202 | 9.17 | 0.01 | 6.2 | Na 64%, O 33% |
| 250.1 | Eg | 0 | 3.60 | 25.2 | 0.75 | 16.4 | Na 98% |
| 259.4 | Eg | 0 | 0.164 | 1.15 | 0.75 | 0.7 | Na 78%, O 22% |
| 279.9 | Eg | 0 | 5.71 | 40.0 | 0.75 | 21.8 | Na 68%, O 32%; stretches Na–O |
| 308.6 | Eg | 0 | 0.0093 | 0.0649 | 0.75 | 0.0 | O 73%, Na 27%; stretches Na–O |
| 316.3 | Eg | 0 | 0.184 | 1.29 | 0.75 | 0.6 | O 69%, Na 31%; stretches Na–O |
| 354.3 | A1g | 0.651 | 0.0052 | 29.3 | 0.00 | 11.2 | O 94%; stretches Na–O |
| 405.9 | A1g | 0.237 | 0.0416 | 10.9 | 0.01 | 3.4 | O 70%, Na 30%; stretches Na–O |
| 442.7 | A1g | 0.0003 | 0.198 | 1.40 | 0.74 | 0.4 | O 73%, Na 27%; stretches Na–O |

The Raman tensors are static ones, which hold for a laser well below the crystal's electronic transitions. On its k-mesh, r²SCAN+rVV10 gives 2.43 eV for both the gap and the smallest direct gap. The r²SCAN run for the field gives a gap of 2.49 eV on its own mesh. HSE06 gives 3.33 eV, on the mesh of its run in a field. The laser's 2.33 eV is 0.10 eV below the smallest calculated gap, where the approach to resonance can already strengthen some lines more than others.

These gaps are only a guide to where absorption starts, since semilocal functionals tend to make gaps too small, a k-mesh can miss the band edges, and excitons are left out. The modes' frequencies and symmetries don't depend on the laser, but the strengths are those of scattering far from resonance, and a spectrum measured with this laser may have different ones.

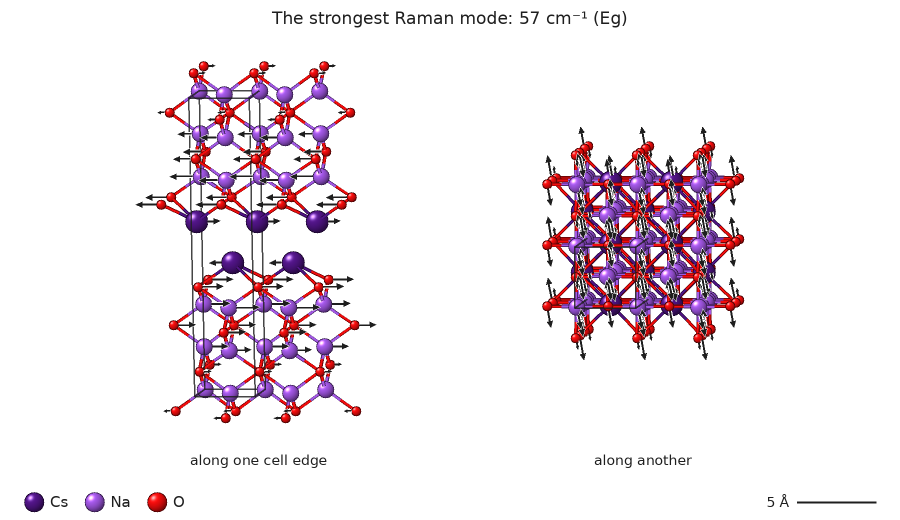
The strongest Raman mode of polymorph S1 of CsNa5O3, at 57 cm⁻¹ (Eg). Its kinetic energy and motion: Na 47%, Cs 33%, O 20%. One of its partners is drawn. The arrows give the atoms' displacements, much enlarged and seen along two edges of the cell. Those under 15% of the largest are left out.

With each line a Lorentzian of 6 cm⁻¹, an assumed width, the spectrum's peaks are as follows, in % of the tallest.

| cm⁻¹ | Height |
| --- | --- |
| 57 | 100.0 |
| 109 | 11.4 |
| 136 | 5.6 |
| 194 | 0.9 |
| 234 | 9.2 |
| 243 | 15.6 |
| 250 | 18.0 |
| 280 | 20.9 |
| 316 | 0.8 |
| 354 | 10.7 |
| 406 | 3.3 |
| 443 | 0.4 |

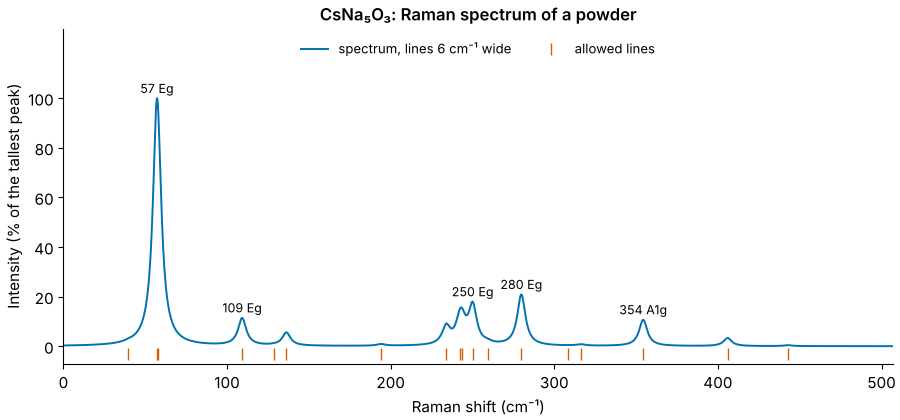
The Stokes Raman spectrum of a powder of polymorph S1 of CsNa5O3, for a laser at 532 nm and 300 K, with resonance left out, with an assumed width of 6 cm⁻¹. The ticks mark every real line that symmetry allows.

## Error bars

The program's bound of 0.67 Å² is 17% of the largest slope, 4.01 Å². An area goes as a slope's square, so the strongest lines' areas are within about 34%, and weak lines' less well.

The error bars are numerical, and rounded up. They leave out the functional's own error, which is usually the larger, and all effects of temperature.

```
Our DFT code, r²SCAN, the Raman tensors by third-order perturbation theory: 18 atoms (P4/nmm at rest), 6×6×2 k-points, 500 eV, 77 s on one NVIDIA H100 GPU
```

## Limits

The polarisability is the static one. Widths are assumed, and overtones and longitudinal lines are left out.
